# Polymorphs under pressure: CsRbZn3AuH9, polymorph S15

DFT here is VASP in r²SCAN+rVV10.

The nominal charges in CsRbZn3AuH9 are Cs +1, Rb +1, Zn +2, Au +1 and H -1.

## The polymorphs of CsRbZn3AuH9 under pressure

Pressure favours the denser polymorph, since its free energy rises at a rate equal to its volume. All are counted from S15, which has the lowest free energy at 300 K among those calculated in DFT, though it need not have the lowest static energy. To first order, one that lies ΔF above it and differs in volume by ΔV overtakes it at P = −ΔF/ΔV, where one GPa times one Å³ is 6.2415 meV. The static energy ΔE gives a second estimate, without vibrations or the orderings' entropy.

No new runs are needed for this. A static energy is that of the polymorph's lowest state, as it was relaxed for the ranking in r²SCAN+rVV10, with no spin–orbit coupling, and a volume is the mean over its states by their shares at 300 K. The free energies are those of the polymorphs' ranking, which adds the learned potential's harmonic vibrations and the orderings' entropy to DFT's energies. A relaxation settles a volume only roughly, so a ΔV within a chosen 0.5%, here 0.081 Å³/atom, is taken to leave the crossing unresolved.

| polymorph | volume (Å³/atom) | ΔV (Å³/atom) | ΔF at 300 K (meV/atom) | static ΔE (meV/atom) | crossing at 300 K (GPa) | static crossing (GPa) |
| --- | --- | --- | --- | --- | --- | --- |
| S15 | 16.260 | 0.000 | 0.00 | 0.00 | — | — |
| S67 | 15.936 | -0.324 | +1.20 | +1.57 | 0.59 | 0.78 |
| S34 | 16.477 | +0.217 | +1.26 | +1.80 | none | none |
| S36 | 16.142 | -0.118 | +1.26 | +1.38 | 1.71 | 1.87 |
| S148 | 16.438 | +0.178 | +2.35 | +4.00 | none | none |
| S135 | 16.500 | +0.240 | +3.68 | +3.48 | none | none |
| S102 | 16.578 | +0.318 | +4.02 | +3.93 | none | none |
| F1 | 15.731 | -0.529 | +4.12 | +0.87 | 1.25 | 0.26 |
| S93 | 16.577 | +0.317 | +4.29 | +3.90 | none | none |
| S7 | 15.888 | -0.372 | +4.36 | +0.76 | 1.88 | 0.33 |
| S204 | 16.734 | +0.474 | +4.39 | +6.74 | none | none |
| S11 | 15.897 | -0.363 | +5.24 | +1.67 | 2.31 | 0.74 |
| S201 | 16.755 | +0.495 | +5.77 | +8.06 | none | none |
| S32 | 15.856 | -0.404 | +6.71 | +3.04 | 2.66 | 1.21 |
| S200 | 16.620 | +0.360 | +6.88 | +8.35 | none | none |
| S20 | 15.791 | -0.469 | +7.03 | +2.66 | 2.40 | 0.91 |
| S12 | 15.525 | -0.735 | +7.07 | +2.44 | 1.54 | 0.53 |
| S19 | 15.725 | -0.535 | +7.24 | +2.81 | 2.17 | 0.84 |
| S225 | 16.298 | +0.038 | +8.20 | +9.82 | unresolved | unresolved |
| S315 | 15.502 | -0.758 | +8.55 | +2.05 | 1.81 | 0.43 |
| S395 | 16.175 | -0.085 | +9.93 | +12.43 | above 3.2 | above 3.2 |
| S1478 | 16.549 | +0.289 | +24.81 | +20.82 | none | none |

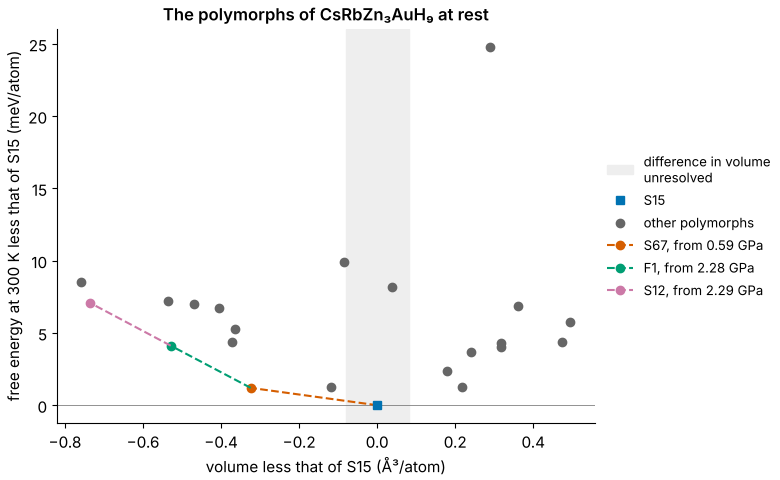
Each polymorph's free energy at 300 K against its static volume, both counted from those of S15. Pressure favours the points to the left. A dashed line leads to each polymorph that takes over, and its steepness is proportional to the pressure at which it does.

First order neglects that two polymorphs may compress differently, so it holds only at a pressure that is small beside the bulk modulus. That of S15 is 15.8 GPa, and the order is followed to a fifth of it, 3.2 GPa. At 300 K, S67 takes over from S15 at 1.20/(0.324 × 6.2415) = 0.59 GPa. Moving their difference in volume by 0.081 either way makes that 0.47 to 0.79 GPa, and each meV per atom of error in their free energies moves it by 0.49 GPa. At 300 K, F1 takes over from S67 at 2.92/(0.205 × 6.2415) = 2.28 GPa. Moving their difference in volume by 0.081 either way makes that 1.64 to above 3.2 GPa, and each meV per atom of error in their free energies moves it by 0.78 GPa. At 300 K, S12 takes over from F1 at 2.95/(0.206 × 6.2415) = 2.29 GPa. Moving their difference in volume by 0.081 either way makes that 1.65 to above 3.2 GPa, and each meV per atom of error in their free energies moves it by 0.78 GPa. Allowing for a volume that is up to 0.081 Å³/atom smaller than calculated, S315 might overtake F1 below 2.29 GPa. Allowing for a volume that is up to 0.081 Å³/atom smaller than calculated, S315 might overtake S12 below 3.2 GPa.

warning: A takeover at over about a twelfth of the bulk modulus can be far off in first order, or not happen at all. The less dense polymorph is often the softer, so the difference in volume shrinks under pressure, which no range here covers.

### How far to trust it

The thermal terms are the learned potential's and harmonic, which is poor for a polymorph with soft modes, and nothing here measures their error. The volumes are static ones at rest, so thermal expansion is left out. Only polymorphs that were calculated in DFT are compared, so a denser one that is high at rest would be missed, and so would decomposition into other compounds.

## Warnings and later runs

These are from the report's output for this calculation, and apply here too.

warning: The crossing of S12 and F1 without vibrations pairs their lowest states' energies with their mean volumes at 300 K. Those states' own volumes are 15.525 and 15.683 Å³/atom, which put it at 1.6 GPa.
